# Raman spectrum: K2CrPdO5, polymorph S43

The nominal charges in K2CrPdO5 are K +1, Cr +6, Pd +2 and O -2.

## The Raman tensors

A vibration scatters light if it changes the polarisability. The modes are from r²SCAN+rVV10. Third-order perturbation theory in r²SCAN, in our DFT code, gives how a shift of each atom changes the cell's polarisability. It also gives an estimate of its own error.

It returned these slopes of the polarisability in Å², for a shift of each atom along each axis, and 0.0542 Å² as its estimate of any one's error. They were then made to sum to zero over the atoms, and averaged over the symmetry.

| Atom | Shift | xx | yy | zz | yz | xz | xy |
| --- | --- | --- | --- | --- | --- | --- | --- |
| O1 | x | 25.5841 | 59.8549 | 10.0891 | 0.0000 | -6.1371 | 0.0000 |
| O1 | y | 0.0000 | 0.0000 | 0.0000 | 5.9160 | 0.0000 | 1.4081 |
| O1 | z | 4.0604 | 16.2249 | -2.4258 | 0.0000 | 3.3357 | 0.0000 |
| O2 | x | -25.5841 | -59.8549 | -10.0891 | 0.0000 | 6.1371 | 0.0000 |
| O2 | y | 0.0000 | 0.0000 | 0.0000 | -5.9160 | 0.0000 | -1.4081 |
| O2 | z | -4.0604 | -16.2249 | 2.4258 | 0.0000 | -3.3357 | 0.0000 |
| O3 | x | -17.2413 | -28.4243 | -7.8514 | 0.0000 | -1.3796 | 0.0000 |
| O3 | y | 0.0000 | 0.0000 | 0.0000 | 4.5561 | 0.0000 | 1.4838 |
| O3 | z | 8.7434 | 21.6391 | 8.4415 | 0.0000 | -2.3824 | 0.0000 |
| O4 | x | 17.2413 | 28.4243 | 7.8514 | 0.0000 | 1.3796 | 0.0000 |
| O4 | y | 0.0000 | 0.0000 | 0.0000 | -4.5561 | 0.0000 | -1.4838 |
| O4 | z | -8.7434 | -21.6391 | -8.4415 | 0.0000 | 2.3824 | 0.0000 |
| O5 | x | -6.1407 | -10.0221 | 1.4244 | 0.0000 | -10.1796 | 0.0000 |
| O5 | y | 0.0000 | 0.0000 | 0.0000 | -3.2694 | 0.0000 | 1.3650 |
| O5 | z | -8.6195 | -46.4634 | -32.1535 | 0.0000 | -4.9722 | 0.0000 |
| O6 | x | 6.1407 | 10.0221 | -1.4244 | 0.0000 | 10.1796 | 0.0000 |
| O6 | y | 0.0000 | 0.0000 | 0.0000 | 3.2694 | 0.0000 | -1.3650 |
| O6 | z | 8.6195 | 46.4634 | 32.1535 | 0.0000 | 4.9722 | 0.0000 |
| O7 | x | -3.8931 | -35.3544 | -11.7210 | 0.0000 | -4.3472 | 0.0000 |
| O7 | y | 0.0000 | 0.0000 | 0.0000 | -3.8484 | 0.0000 | -2.6219 |
| O7 | z | -10.2024 | -66.3357 | -42.0590 | 0.0000 | -3.0325 | 0.0000 |
| O8 | x | 3.8931 | 35.3544 | 11.7210 | 0.0000 | 4.3472 | 0.0000 |
| O8 | y | 0.0000 | 0.0000 | 0.0000 | 3.8484 | 0.0000 | 2.6219 |
| O8 | z | 10.2024 | 66.3357 | 42.0590 | 0.0000 | 3.0325 | 0.0000 |
| O9 | x | 0.6182 | -45.1768 | -9.8770 | 20.9632 | 0.2415 | -3.2360 |
| O9 | y | -0.6186 | 3.5027 | 2.0500 | 0.3645 | 1.1152 | -12.9211 |
| O9 | z | -2.8479 | -25.3168 | -2.6513 | 1.5157 | 1.6744 | 1.5951 |
| O10 | x | 0.6182 | -45.1768 | -9.8770 | -20.9632 | 0.2415 | 3.2360 |
| O10 | y | 0.6186 | -3.5027 | -2.0500 | 0.3645 | -1.1152 | -12.9211 |
| O10 | z | -2.8479 | -25.3168 | -2.6513 | -1.5157 | 1.6744 | -1.5951 |
| O11 | x | -0.6182 | 45.1768 | 9.8770 | -20.9632 | -0.2415 | 3.2360 |
| O11 | y | 0.6186 | -3.5027 | -2.0500 | -0.3645 | -1.1152 | 12.9211 |
| O11 | z | 2.8479 | 25.3168 | 2.6513 | -1.5157 | -1.6744 | -1.5951 |
| O12 | x | -0.6182 | 45.1768 | 9.8770 | 20.9632 | -0.2415 | -3.2360 |
| O12 | y | -0.6186 | 3.5027 | 2.0500 | -0.3645 | 1.1152 | 12.9211 |
| O12 | z | 2.8479 | 25.3168 | 2.6513 | 1.5157 | -1.6744 | 1.5951 |
| O13 | x | -10.5353 | -73.6953 | -13.6184 | 12.4720 | -5.7662 | 6.4160 |
| O13 | y | 13.1131 | 93.9110 | 23.7147 | -18.1838 | 4.4756 | -9.7951 |
| O13 | z | -3.4237 | -34.3176 | -2.6710 | 20.8088 | -5.1185 | 12.7035 |
| O14 | x | -4.8020 | -68.1815 | -11.4950 | -18.4557 | 6.3293 | 14.6210 |
| O14 | y | 17.8204 | 134.9521 | 18.9227 | 19.5022 | -7.1359 | -10.8071 |
| O14 | z | 10.0498 | 73.3510 | 14.9121 | 12.4787 | -5.9309 | -6.2382 |
| O15 | x | 4.8020 | 68.1815 | 11.4950 | -18.4557 | -6.3293 | 14.6210 |
| O15 | y | 17.8204 | 134.9521 | 18.9227 | -19.5022 | -7.1359 | 10.8071 |
| O15 | z | -10.0498 | -73.3510 | -14.9121 | 12.4787 | 5.9309 | -6.2382 |
| O16 | x | 10.5353 | 73.6953 | 13.6184 | 12.4720 | 5.7662 | 6.4160 |
| O16 | y | 13.1131 | 93.9110 | 23.7147 | 18.1838 | 4.4756 | 9.7951 |
| O16 | z | 3.4237 | 34.3176 | 2.6710 | 20.8088 | 5.1185 | 12.7035 |
| O17 | x | 4.8020 | 68.1815 | 11.4950 | 18.4557 | -6.3293 | -14.6210 |
| O17 | y | -17.8204 | -134.9521 | -18.9227 | -19.5022 | 7.1359 | 10.8071 |
| O17 | z | -10.0498 | -73.3510 | -14.9121 | -12.4787 | 5.9309 | 6.2382 |
| O18 | x | 10.5353 | 73.6953 | 13.6184 | -12.4720 | 5.7662 | -6.4160 |
| O18 | y | -13.1131 | -93.9110 | -23.7147 | 18.1838 | -4.4756 | 9.7951 |
| O18 | z | 3.4237 | 34.3176 | 2.6710 | -20.8088 | 5.1185 | -12.7035 |
| O19 | x | -10.5353 | -73.6953 | -13.6184 | -12.4720 | -5.7662 | -6.4160 |
| O19 | y | -13.1131 | -93.9110 | -23.7147 | -18.1838 | -4.4756 | -9.7951 |
| O19 | z | -3.4237 | -34.3176 | -2.6710 | -20.8088 | -5.1185 | -12.7035 |
| O20 | x | -4.8020 | -68.1815 | -11.4950 | 18.4557 | 6.3293 | -14.6210 |
| O20 | y | -17.8204 | -134.9521 | -18.9227 | 19.5022 | 7.1359 | -10.8071 |
| O20 | z | 10.0498 | 73.3510 | 14.9121 | -12.4787 | -5.9309 | 6.2382 |
| K1 | x | 2.0838 | 26.0714 | 3.1478 | 0.0000 | -0.9958 | 0.0000 |
| K1 | y | 0.0000 | 0.0000 | 0.0000 | 1.8506 | 0.0000 | 0.8447 |
| K1 | z | 0.4350 | 25.4858 | 4.1475 | 0.0000 | -1.8888 | 0.0000 |
| K2 | x | 1.2997 | 20.5252 | 3.8338 | 0.0000 | 0.7418 | 0.0000 |
| K2 | y | 0.0000 | 0.0000 | 0.0000 | -2.3056 | 0.0000 | 0.7946 |
| K2 | z | -0.4890 | 0.3934 | -1.4596 | 0.0000 | -1.5804 | 0.0000 |
| K3 | x | -1.2997 | -20.5252 | -3.8338 | 0.0000 | -0.7418 | 0.0000 |
| K3 | y | 0.0000 | 0.0000 | 0.0000 | 2.3056 | 0.0000 | -0.7946 |
| K3 | z | 0.4890 | -0.3934 | 1.4596 | 0.0000 | 1.5804 | 0.0000 |
| K4 | x | -2.0838 | -26.0714 | -3.1478 | 0.0000 | 0.9958 | 0.0000 |
| K4 | y | 0.0000 | 0.0000 | 0.0000 | -1.8506 | 0.0000 | -0.8447 |
| K4 | z | -0.4350 | -25.4858 | -4.1475 | 0.0000 | 1.8888 | 0.0000 |
| K5 | x | 2.4173 | 10.3202 | 0.4151 | 0.0000 | 1.8998 | 0.0000 |
| K5 | y | 0.0000 | 0.0000 | 0.0000 | 0.1519 | 0.0000 | -0.9685 |
| K5 | z | -3.4999 | -20.6944 | -4.4572 | 0.0000 | -0.5206 | 0.0000 |
| K6 | x | -2.4173 | -10.3202 | -0.4151 | 0.0000 | -1.8998 | 0.0000 |
| K6 | y | 0.0000 | 0.0000 | 0.0000 | -0.1519 | 0.0000 | 0.9685 |
| K6 | z | 3.4999 | 20.6944 | 4.4572 | 0.0000 | 0.5206 | 0.0000 |
| K7 | x | -0.6651 | -4.6174 | -1.3911 | 0.0000 | 0.7079 | 0.0000 |
| K7 | y | 0.0000 | 0.0000 | 0.0000 | 0.4585 | 0.0000 | -1.0152 |
| K7 | z | -5.6989 | -31.0308 | -4.4762 | 0.0000 | 1.3601 | 0.0000 |
| K8 | x | 0.6651 | 4.6174 | 1.3911 | 0.0000 | -0.7079 | 0.0000 |
| K8 | y | 0.0000 | 0.0000 | 0.0000 | -0.4585 | 0.0000 | 1.0152 |
| K8 | z | 5.6989 | 31.0308 | 4.4762 | 0.0000 | -1.3601 | 0.0000 |
| Cr1 | x | 3.6738 | -45.3521 | -18.5625 | 0.0000 | 1.8433 | 0.0000 |
| Cr1 | y | 0.0000 | 0.0000 | 0.0000 | 20.4566 | 0.0000 | -6.5185 |
| Cr1 | z | 9.8141 | 59.9190 | 1.0360 | 0.0000 | -8.3187 | 0.0000 |
| Cr2 | x | -4.7812 | -64.9777 | -10.2023 | 0.0000 | -3.2596 | 0.0000 |
| Cr2 | y | 0.0000 | 0.0000 | 0.0000 | -16.1444 | 0.0000 | -12.2809 |
| Cr2 | z | -2.6081 | -5.2566 | 9.8202 | 0.0000 | 3.5827 | 0.0000 |
| Cr3 | x | 4.7812 | 64.9777 | 10.2023 | 0.0000 | 3.2596 | 0.0000 |
| Cr3 | y | 0.0000 | 0.0000 | 0.0000 | 16.1444 | 0.0000 | 12.2809 |
| Cr3 | z | 2.6081 | 5.2566 | -9.8202 | 0.0000 | -3.5827 | 0.0000 |
| Cr4 | x | -3.6738 | 45.3521 | 18.5625 | 0.0000 | -1.8433 | 0.0000 |
| Cr4 | y | 0.0000 | 0.0000 | 0.0000 | -20.4566 | 0.0000 | 6.5185 |
| Cr4 | z | -9.8141 | -59.9190 | -1.0360 | 0.0000 | 8.3187 | 0.0000 |
| Pd1 | x | -3.0940 | 61.3024 | -8.0868 | 0.0000 | -8.0070 | 0.0000 |
| Pd1 | y | 0.0000 | 0.0000 | 0.0000 | 2.2065 | 0.0000 | 1.9463 |
| Pd1 | z | -7.0992 | -36.1210 | -8.2204 | 0.0000 | -3.8949 | 0.0000 |
| Pd2 | x | 3.0940 | -61.3024 | 8.0868 | 0.0000 | 8.0070 | 0.0000 |
| Pd2 | y | 0.0000 | 0.0000 | 0.0000 | -2.2065 | 0.0000 | -1.9463 |
| Pd2 | z | 7.0992 | 36.1210 | 8.2204 | 0.0000 | 3.8949 | 0.0000 |
| Pd3 | x | 7.1025 | -2.1697 | 8.2613 | 0.0000 | -8.4822 | 0.0000 |
| Pd3 | y | 0.0000 | 0.0000 | 0.0000 | 2.3332 | 0.0000 | -1.3190 |
| Pd3 | z | -0.3890 | -14.3721 | -3.2021 | 0.0000 | -3.5050 | 0.0000 |
| Pd4 | x | -7.1025 | 2.1697 | -8.2613 | 0.0000 | 8.4822 | 0.0000 |
| Pd4 | y | 0.0000 | 0.0000 | 0.0000 | -2.3332 | 0.0000 | 1.3190 |
| Pd4 | z | 0.3890 | 14.3721 | 3.2021 | 0.0000 | 3.5050 | 0.0000 |

Summing over the atoms with a mode's eigenvector, over the roots of the masses, gives its Raman tensor, in Å²/√amu. A degenerate mode has one for each partner.

| cm⁻¹ | Symmetry | xx | yy | zz | yz | xz | xy |
| --- | --- | --- | --- | --- | --- | --- | --- |
| 34.2 | Bg | 0.000 | 0.000 | 0.000 | -0.448 | 0.000 | -0.025 |
| 42.0 | Ag | 0.469 | 0.336 | 0.944 | 0.000 | -0.066 | 0.000 |
| 62.9 | Ag | 0.636 | 1.095 | 1.549 | 0.000 | 0.323 | 0.000 |
| 65.8 | Bg | 0.000 | 0.000 | 0.000 | -0.747 | 0.000 | 0.788 |
| 72.0 | Ag | -0.353 | -0.431 | -0.714 | 0.000 | 0.570 | 0.000 |
| 77.5 | Bg | 0.000 | 0.000 | 0.000 | -1.005 | 0.000 | -0.707 |
| 79.2 | Ag | -0.998 | 0.585 | 1.680 | 0.000 | 0.121 | 0.000 |
| 85.6 | Ag | -0.443 | -0.672 | -0.728 | 0.000 | -0.414 | 0.000 |
| 87.9 | Bg | 0.000 | 0.000 | 0.000 | -1.140 | 0.000 | -0.203 |
| 92.6 | Ag | -0.378 | 1.411 | 1.810 | 0.000 | -0.057 | 0.000 |
| 105.9 | Bg | 0.000 | 0.000 | 0.000 | -0.131 | 0.000 | -0.411 |
| 110.2 | Ag | 0.751 | 4.107 | -0.527 | 0.000 | 0.871 | 0.000 |
| 116.8 | Ag | 0.657 | -0.144 | -1.278 | 0.000 | 0.732 | 0.000 |
| 124.2 | Bg | 0.000 | 0.000 | 0.000 | 0.317 | 0.000 | -0.594 |
| 128.4 | Ag | 0.578 | -0.380 | 0.951 | 0.000 | 0.458 | 0.000 |
| 130.1 | Bg | 0.000 | 0.000 | 0.000 | 1.239 | 0.000 | 0.213 |
| 137.0 | Bg | 0.000 | 0.000 | 0.000 | -3.605 | 0.000 | 1.962 |
| 139.2 | Ag | -1.106 | -8.146 | -1.663 | 0.000 | 0.820 | 0.000 |
| 144.9 | Ag | 0.645 | 1.583 | 0.628 | 0.000 | -0.488 | 0.000 |
| 154.5 | Ag | 1.198 | -2.624 | -0.227 | 0.000 | 0.176 | 0.000 |
| 162.4 | Bg | 0.000 | 0.000 | 0.000 | 5.024 | 0.000 | 0.710 |
| 163.0 | Bg | 0.000 | 0.000 | 0.000 | 0.142 | 0.000 | -0.603 |
| 167.3 | Ag | -0.101 | -7.329 | -1.259 | 0.000 | -0.407 | 0.000 |
| 175.2 | Ag | -1.303 | 0.876 | -1.131 | 0.000 | -0.231 | 0.000 |
| 182.5 | Ag | -0.398 | -1.912 | 1.525 | 0.000 | -0.350 | 0.000 |
| 189.7 | Bg | 0.000 | 0.000 | 0.000 | 0.114 | 0.000 | -4.338 |
| 194.0 | Ag | 0.173 | 12.645 | 1.509 | 0.000 | -0.621 | 0.000 |
| 224.7 | Ag | 0.017 | -9.019 | -1.371 | 0.000 | 0.286 | 0.000 |
| 244.1 | Bg | 0.000 | 0.000 | 0.000 | 1.157 | 0.000 | 1.316 |
| 253.4 | Ag | 0.652 | -8.852 | -0.278 | 0.000 | -0.199 | 0.000 |
| 253.6 | Bg | 0.000 | 0.000 | 0.000 | 1.209 | 0.000 | -0.450 |
| 315.4 | Ag | 1.110 | 9.263 | -0.696 | 0.000 | -0.834 | 0.000 |
| 343.2 | Bg | 0.000 | 0.000 | 0.000 | -5.542 | 0.000 | -2.488 |
| 348.4 | Bg | 0.000 | 0.000 | 0.000 | -0.605 | 0.000 | -3.913 |
| 354.5 | Ag | -2.248 | -5.774 | 2.466 | 0.000 | -2.149 | 0.000 |
| 369.2 | Ag | 0.827 | 0.140 | -2.545 | 0.000 | 1.829 | 0.000 |
| 391.6 | Ag | 1.580 | -1.873 | 2.145 | 0.000 | 0.512 | 0.000 |
| 396.6 | Ag | -0.388 | 3.018 | 0.450 | 0.000 | 2.148 | 0.000 |
| 413.0 | Ag | -0.199 | -2.994 | 1.784 | 0.000 | -2.624 | 0.000 |
| 417.2 | Ag | -0.414 | 2.261 | -2.010 | 0.000 | 0.053 | 0.000 |
| 418.5 | Bg | 0.000 | 0.000 | 0.000 | 6.818 | 0.000 | -4.457 |
| 428.7 | Bg | 0.000 | 0.000 | 0.000 | -8.394 | 0.000 | -3.095 |
| 461.9 | Bg | 0.000 | 0.000 | 0.000 | 6.826 | 0.000 | -0.901 |
| 554.0 | Ag | -0.573 | -19.168 | -5.548 | 0.000 | 0.384 | 0.000 |
| 557.4 | Bg | 0.000 | 0.000 | 0.000 | 0.421 | 0.000 | -5.035 |
| 611.2 | Ag | 0.436 | 6.284 | 1.119 | 0.000 | -0.338 | 0.000 |
| 882.7 | Ag | -9.216 | -65.688 | -15.919 | 0.000 | 4.189 | 0.000 |
| 885.3 | Ag | -13.628 | -80.865 | -21.208 | 0.000 | -3.430 | 0.000 |
| 891.7 | Bg | 0.000 | 0.000 | 0.000 | 11.099 | 0.000 | 7.998 |
| 914.5 | Bg | 0.000 | 0.000 | 0.000 | -15.253 | 0.000 | 7.283 |
| 920.5 | Ag | -0.117 | -21.173 | -1.277 | 0.000 | -0.389 | 0.000 |
| 924.6 | Ag | -7.226 | -32.298 | 2.980 | 0.000 | 5.586 | 0.000 |
| 951.7 | Ag | -0.774 | -1.611 | 4.720 | 0.000 | 0.504 | 0.000 |
| 958.6 | Ag | -3.678 | 22.182 | 1.559 | 0.000 | -0.992 | 0.000 |

## The lines of a powder

A powder sees only a tensor's mean a and its anisotropy γ, summed in squares over any partners. The activity, here for each primitive cell, is 45a² + 7γ², and the depolarisation ratio is 3γ²/(45a² + 4γ²), which is 0.75 unless the mode keeps the whole symmetry. For the strongest line, at 885 cm⁻¹ (Ag), a² = 1487.4078 and γ² = 4103.9116 Å⁴/amu, so 45a² + 7γ² = 95660.73. A line's area is the activity times (ν₀ − ν)⁴ (n + 1)/ν, where ν₀ is the laser's 18,797 cm⁻¹ and n is the mode's occupation, here 0.015 at 300 K. As the share of the light that is sent straight back, this line's is 12166 × 10⁻⁹ per cm and steradian.

| cm⁻¹ | Symmetry | a² | γ² | Activity (Å⁴/amu) | Depolarisation | Area (strongest = 100) | Kinetic energy and motion |
| --- | --- | --- | --- | --- | --- | --- | --- |
| 34.2 | Bg | 0 | 0.604 | 4.23 | 0.75 | 0.9 | O 45%, Pd 35% |
| 42.0 | Ag | 0.340 | 0.320 | 17.5 | 0.06 | 2.5 | Pd 43%, O 26%, K 19% |
| 62.9 | Ag | 1.20 | 0.937 | 60.3 | 0.05 | 4.0 | Pd 50%, O 23%, K 22% |
| 65.8 | Bg | 0 | 3.54 | 24.8 | 0.75 | 1.5 | O 57%, K 30% |
| 72.0 | Ag | 0.249 | 1.08 | 18.8 | 0.21 | 1.0 | K 42%, O 32%, Cr 19% |
| 77.5 | Bg | 0 | 4.53 | 31.7 | 0.75 | 1.4 | O 67%, Pd 22% |
| 79.2 | Ag | 0.178 | 5.48 | 46.4 | 0.55 | 2.0 | K 46%, O 34% |
| 85.6 | Ag | 0.377 | 0.582 | 21.1 | 0.09 | 0.8 | K 45%, O 32% |
| 87.9 | Bg | 0 | 4.02 | 28.2 | 0.75 | 1.0 | K 45%, O 40% |
| 92.6 | Ag | 0.898 | 4.08 | 69.0 | 0.22 | 2.3 | O 39%, K 24%, Cr 18% |
| 105.9 | Bg | 0 | 0.559 | 3.91 | 0.75 | 0.1 | K 44%, O 41% |
| 110.2 | Ag | 2.08 | 19.5 | 230 | 0.34 | 5.5 | K 65%, O 27% |
| 116.8 | Ag | 0.0649 | 4.44 | 34.0 | 0.64 | 0.7 | K 48%, O 31% |
| 124.2 | Bg | 0 | 1.36 | 9.52 | 0.75 | 0.2 | K 85% |
| 128.4 | Ag | 0.147 | 2.04 | 20.9 | 0.42 | 0.4 | K 84% |
| 130.1 | Bg | 0 | 4.74 | 33.2 | 0.75 | 0.6 | O 46%, K 44% |
| 137.0 | Bg | 0 | 50.5 | 354 | 0.75 | 5.8 | O 52%, K 46% |
| 139.2 | Ag | 13.2 | 48.0 | 931 | 0.18 | 14.8 | K 73% |
| 144.9 | Ag | 0.906 | 1.61 | 52.1 | 0.10 | 0.8 | K 49%, Pd 31% |
| 154.5 | Ag | 0.304 | 11.3 | 92.7 | 0.58 | 1.2 | K 56%, Pd 30% |
| 162.4 | Bg | 0 | 77.2 | 541 | 0.75 | 6.6 | O 79%, K 15%; turns CrO₄ groups |
| 163.0 | Bg | 0 | 1.15 | 8.05 | 0.75 | 0.1 | K 66%, O 27% |
| 167.3 | Ag | 8.39 | 45.7 | 698 | 0.24 | 8.1 | K 46%, Pd 29%, O 16% |
| 175.2 | Ag | 0.270 | 4.56 | 44.1 | 0.45 | 0.5 | O 35%, K 35%, Pd 26% |
| 182.5 | Ag | 0.0684 | 9.27 | 68.0 | 0.69 | 0.7 | K 57%, Pd 22%, O 17% |
| 189.7 | Bg | 0 | 56.5 | 396 | 0.75 | 3.7 | O 64%, Pd 17% |
| 194.0 | Ag | 22.8 | 142 | 2019 | 0.27 | 18.2 | O 43%, K 31%, Pd 24% |
| 224.7 | Ag | 12.0 | 71.3 | 1037 | 0.26 | 7.4 | O 36%, Pd 28%, Cr 26% |
| 244.1 | Bg | 0 | 9.21 | 64.5 | 0.75 | 0.4 | O 84% |
| 253.4 | Ag | 7.98 | 82.5 | 937 | 0.36 | 5.5 | K 44%, O 30%, Cr 20% |
| 253.6 | Bg | 0 | 4.99 | 35.0 | 0.75 | 0.2 | Pd 64%, O 31% |
| 315.4 | Ag | 10.4 | 86.5 | 1074 | 0.32 | 4.5 | O 83% |
| 343.2 | Bg | 0 | 111 | 775 | 0.75 | 2.9 | O 98%; bends CrO₄ groups |
| 348.4 | Bg | 0 | 47.0 | 329 | 0.75 | 1.2 | O 99%; bends CrO₄ groups |
| 354.5 | Ag | 3.43 | 65.1 | 610 | 0.47 | 2.2 | O 97%; bends CrO₄ groups |
| 369.2 | Ag | 0.277 | 19.6 | 149 | 0.65 | 0.5 | O 97%; bends CrO₄ groups |
| 391.6 | Ag | 0.381 | 15.0 | 122 | 0.58 | 0.4 | O 76%, Cr 23%; bends CrO₄ groups |
| 396.6 | Ag | 1.05 | 23.3 | 210 | 0.50 | 0.6 | O 85%; bends CrO₄ groups |
| 413.0 | Ag | 0.221 | 38.0 | 276 | 0.70 | 0.8 | O 73%, Cr 25%; bends CrO₄ groups |
| 417.2 | Ag | 0.0030 | 14.0 | 98.0 | 0.75 | 0.3 | O 78%, Cr 20%; bends CrO₄ groups |
| 418.5 | Bg | 0 | 199 | 1393 | 0.75 | 3.9 | O 69%, Cr 30%; bends CrO₄ groups |
| 428.7 | Bg | 0 | 240 | 1681 | 0.75 | 4.5 | O 71%, Cr 28%; bends CrO₄ groups |
| 461.9 | Bg | 0 | 142 | 996 | 0.75 | 2.4 | O 87%; stretches Pd–O |
| 554.0 | Ag | 71.1 | 278 | 5147 | 0.19 | 9.8 | O 83%, Pd 17%; stretches Pd–O |
| 557.4 | Bg | 0 | 76.6 | 536 | 0.75 | 1.0 | O 88%; stretches Pd–O |
| 611.2 | Ag | 6.83 | 31.0 | 524 | 0.22 | 0.9 | O 93%; stretches Pd–O |
| 882.7 | Ag | 917 | 2908 | 61601 | 0.16 | 64.6 | O 97%; stretches Cr–O symmetrically |
| 885.3 | Ag | 1487 | 4104 | 95661 | 0.15 | 100.0 | O 99%; stretches Cr–O symmetrically |
| 891.7 | Bg | 0 | 561 | 3930 | 0.75 | 4.1 | O 70%, Cr 30%; stretches Cr–O out of phase |
| 914.5 | Bg | 0 | 857 | 6000 | 0.75 | 6.0 | O 71%, Cr 29%; stretches Cr–O out of phase |
| 920.5 | Ag | 56.6 | 421 | 5491 | 0.30 | 5.5 | O 69%, Cr 31%; stretches Cr–O out of phase |
| 924.6 | Ag | 148 | 1082 | 14254 | 0.29 | 14.1 | O 70%, Cr 30%; stretches Cr–O out of phase |
| 951.7 | Ag | 0.606 | 36.2 | 281 | 0.63 | 0.3 | O 69%, Cr 31%; stretches Cr–O out of phase |
| 958.6 | Ag | 44.7 | 564 | 5958 | 0.40 | 5.6 | O 70%, Cr 30%; stretches Cr–O out of phase |

The Raman tensors are static ones, which hold for a laser well below the crystal's electronic transitions. On its k-mesh, r²SCAN+rVV10 gives a gap of 1.03 eV and a smallest direct gap of 1.06 eV. The r²SCAN run for the field gives a gap of 1.02 eV on its own mesh. HSE06 gives 1.99 eV, on the mesh of its run in a field. The laser's 2.33 eV is above every gap calculated here, so the crystal is likely to absorb the light and scatter it resonantly.

These gaps are only a guide to where absorption starts, since semilocal functionals tend to make gaps too small, a k-mesh can miss the band edges, and excitons are left out. The modes' frequencies and symmetries don't depend on the laser, but the strengths are those of scattering far from resonance, and a spectrum measured with this laser may have different ones.

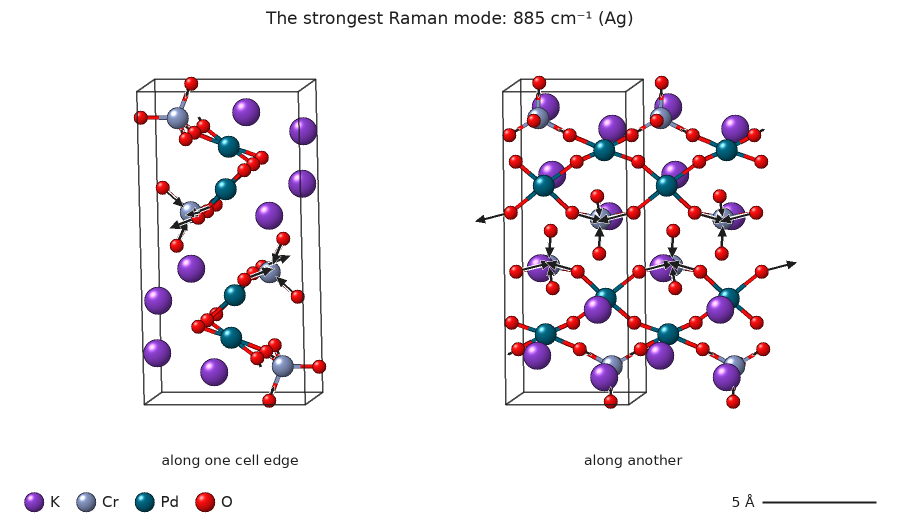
The strongest Raman mode of polymorph S43 of K2CrPdO5, at 885 cm⁻¹ (Ag). Its kinetic energy and motion: O 99%; stretches Cr–O symmetrically. The arrows give the atoms' displacements, much enlarged and seen along two edges of the cell. Those under 15% of the largest are left out.

With each line a Lorentzian of 6 cm⁻¹, an assumed width, the spectrum's peaks are as follows, in % of the tallest.

| cm⁻¹ | Height |
| --- | --- |
| 35 | 1.0 |
| 42 | 2.0 |
| 63 | 3.7 |
| 72 | 1.8 |
| 78 | 2.9 |
| 88 | 2.0 |
| 92 | 2.3 |
| 110 | 4.3 |
| 139 | 13.7 |
| 163 | 6.9 |
| 167 | 7.5 |
| 194 | 14.0 |
| 225 | 5.4 |
| 254 | 4.2 |
| 315 | 3.3 |
| 344 | 2.4 |
| 354 | 1.9 |
| 369 | 0.5 |
| 396 | 0.7 |
| 418 | 3.3 |
| 428 | 3.5 |
| 462 | 1.8 |
| 554 | 7.2 |
| 611 | 0.7 |
| 884 | 100.0 |
| 915 | 7.1 |
| 924 | 12.3 |
| 958 | 4.3 |

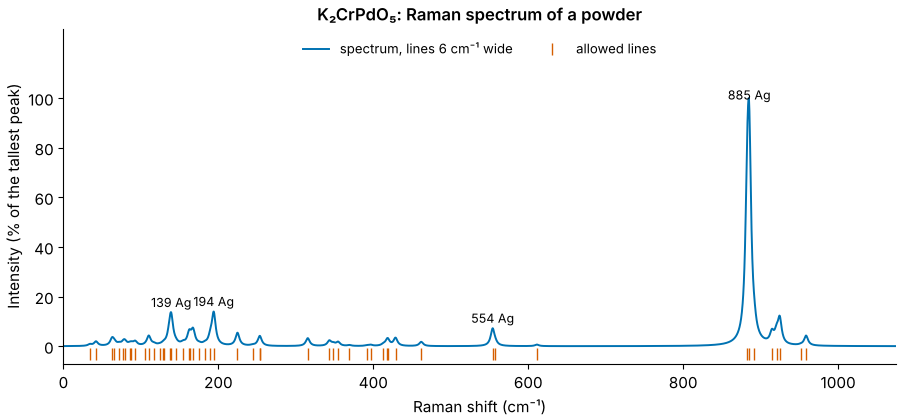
The Stokes Raman spectrum of a powder of polymorph S43 of K2CrPdO5, for a laser at 532 nm and 300 K, with resonance left out, with an assumed width of 6 cm⁻¹. The ticks mark every real line that symmetry allows.

## Error bars

The program's estimate of 0.0542 Å² is 0% of the largest slope, 135 Å². An area goes as a slope's square, so the strongest lines' areas are within about 1%, and weak lines' less well.

The error bars are numerical, and rounded up. They leave out the functional's own error, which is usually the larger, and all effects of temperature.

```
Our DFT code, r²SCAN, the Raman tensors by third-order perturbation theory: 36 atoms (P2_1/m at rest), 4×3×2 k-points, 500 eV, 33 s on one NVIDIA H100 GPU
```

## Limits

The polarisability is the static one. Widths are assumed, and overtones and longitudinal lines are left out.
